# Field gradients at the nuclei: Dy5Al2N3F12, polymorph S1

The nominal charges in Dy5Al2N3F12 are Dy +3, Al +3, N -3 and F -1.

A nucleus with a spin above 1/2 isn't spherical, so its energy depends on its direction in the gradient of the electric field at its site. That gradient is a traceless tensor, zero at a cubic site, and comes mostly from the atom's own p and d electrons close to the nucleus. It is therefore a sensitive mark of how a site is bonded. Its principal values are ordered so that |Vxx| ≤ |Vyy| ≤ |Vzz|, and it is described by Vzz and the asymmetry η = |Vxx − Vyy|/|Vzz|. The sign of Vzz means little where η is near 1.

VASP finds the tensor from the all-electron density that the PAW method rebuilds inside each atom. The structures are held as they were relaxed in r²SCAN+rVV10, and the dispersion term, which hardly touches the density, is left out here. Each run is made in r²SCAN and again in LAK, a meta-GGA of another design, and the difference is the error bar. Each functional has its own zero of total energy, so the two energies can't be compared. The bar shows how far a value hangs on the functional, and leaves out the error of the structure, vibrations and spin–orbit coupling. Like atoms' values are averaged. A gradient under 0.005×10²¹ V/m² is within the numerical noise, and gets no η or coupling.

The coupling C_Q = eQVzz/h sets the levels of H = h C_Q [3Iz² − I(I + 1) + η(Ix² − Iy²)]/(4I(2I − 1)), whose transitions in no magnetic field are the lines of quadrupole resonance. Nuclear constants, which are inputs: ¹⁴N, spin 1, Q = 20.44 mb; ²⁷Al, spin 5/2, Q = 146.6 mb. The usual NMR nuclei of F have no quadrupole moment, so their gradients split no NMR line.

Polymorph S1 has the space group P1 and 44 atoms in its cell. The 4f shell of Dy is frozen in the core, without spin.

They made up the lowest mixture of competing phases at 0 K in the learned potential of the structure search. DFT may favour another mixture, so a sample that split could hold other phases, with other spectra.

Values at Dy are in VASP's tables but aren't used, since they hang on shells that this calculation treats poorly.

## Dy5Al2N3F12, polymorph S1

Within 0.02 Å its space group is P1, and its cell of 44 atoms has these vectors in Å, which fix x, y and z: a₁ = (5.9236, 0.0138, -0.0051); a₂ = (1.1930, 7.7246, 0.0092); a₃ = (0.6558, 3.7981, 12.7270). Each atom's number in VASP's tables for this cell (a supercell has its own), its site and its fractional coordinates are:

```
  1 N1    0.03111 0.55568 0.88480
  2 N2    0.52808 0.43990 0.11948
  3 N3    0.38399 0.18002 0.00465
  4 N4    0.88331 0.18349 0.99844
  5 N5    0.22098 0.79165 0.97648
  6 N6    0.72022 0.76705 0.02671
  7 F1    0.44989 0.03466 0.38442
  8 F2    0.14461 0.75948 0.42386
  9 F3    0.64554 0.17848 0.57837
 10 F4    0.21371 0.32836 0.48795
 11 F5    0.52016 0.73643 0.69207
 12 F6    0.09565 0.69558 0.66372
 13 F7    0.72037 0.81522 0.51571
 14 F8    0.95006 0.41331 0.62113
 15 F9    0.11965 0.28764 0.80090
 16 F10   0.61660 0.08968 0.20310
 17 F11   0.96559 0.10197 0.43346
 18 F12   0.58756 0.36611 0.34027
 19 F13   0.93360 0.81120 0.21598
 20 F14   0.43698 0.02219 0.78629
 21 F15   0.22393 0.01921 0.62518
 22 F16   0.01581 0.43605 0.31146
 23 F17   0.47731 0.52510 0.56468
 24 F18   0.71508 0.65188 0.37680
 25 F19   0.09303 0.09526 0.23653
 26 F20   0.59214 0.32798 0.76578
 27 F21   0.39872 0.76633 0.21550
 28 F22   0.90396 0.97784 0.78733
 29 F23   0.54380 0.59019 0.88377
 30 F24   0.04139 0.47392 0.12029
 31 Al1   0.99390 0.65088 0.99627
 32 Al2   0.49354 0.64506 0.00777
 33 Al3   0.12082 0.31156 0.93757
 34 Al4   0.61903 0.24789 0.06641
 35 Dy1   0.17030 0.96058 0.09005
 36 Dy2   0.67132 0.04819 0.91278
 37 Dy3   0.83586 0.92756 0.35147
 38 Dy4   0.35195 0.82662 0.53113
 39 Dy5   0.84217 0.36479 0.47213
 40 Dy6   0.33597 0.27213 0.65104
 41 Dy7   0.22163 0.79988 0.79857
 42 Dy8   0.71781 0.60075 0.20490
 43 Dy9   0.81994 0.53706 0.75362
 44 Dy10  0.31619 0.29225 0.25232
```

| Site | Atoms in the cell | Neighbours (within 1.2 times either atom's nearest, as they are or scaled by covalent radii, with no atom but hydrogen between; a cation among anions lists only those) |
| --- | --- | --- |
| N1 | 1 | 2 Al at 1.83 Å; 2 Dy at 2.25–2.34 Å |
| N2 | 1 | 2 Al at 1.83 Å; 2 Dy at 2.25–2.35 Å |
| N3 | 1 | 2 Al at 1.84–1.87 Å; 2 Dy at 2.29–2.33 Å |
| N4 | 1 | 2 Al at 1.84–1.87 Å; 2 Dy at 2.29–2.34 Å |
| N5 | 1 | 2 Al at 1.82–1.83 Å; 2 Dy at 2.26–2.35 Å |
| N6 | 1 | 2 Al at 1.82–1.83 Å; 2 Dy at 2.26–2.35 Å |
| F1 | 1 | 3 Dy at 2.26–2.38 Å; 2 F at 2.50–2.50 Å |
| F2 | 1 | 2 Dy at 2.15–2.17 Å |
| F3 | 1 | 2 Dy at 2.15 Å |
| F4 | 1 | 2 Dy at 2.19–2.22 Å; 3 F at 2.47–2.56 Å |
| F5 | 1 | 3 Dy at 2.19–2.30 Å; 4 F at 2.47–2.64 Å |
| F6 | 1 | 3 Dy at 2.28–2.37 Å; 3 F at 2.64–2.70 Å |
| F7 | 1 | 2 Dy at 2.17–2.22 Å; 3 F at 2.50–2.54 Å |
| F8 | 1 | 3 Dy at 2.26–2.38 Å; 3 F at 2.47–2.70 Å |
| F9 | 1 | 1 Al at 1.88 Å; 2 Dy at 2.34–2.38 Å; 2 F at 2.50–2.62 Å |
| F10 | 1 | 1 Al at 1.88 Å; 2 Dy at 2.34–2.39 Å; 2 F at 2.50–2.62 Å |
| F11 | 1 | 2 Dy at 2.22–2.27 Å |
| F12 | 1 | 3 Dy at 2.27–2.37 Å; 2 F at 2.64–2.66 Å |
| F13 | 1 | 3 Dy at 2.26–2.30 Å; 3 F at 2.55–2.63 Å |
| F14 | 1 | 3 Dy at 2.26–2.31 Å; 3 F at 2.55–2.63 Å |
| F15 | 1 | 3 Dy at 2.25–2.44 Å; 4 F at 2.55–2.65 Å |
| F16 | 1 | 3 Dy at 2.19–2.29 Å; 4 F at 2.47–2.66 Å |
| F17 | 1 | 2 Dy at 2.24–2.28 Å |
| F18 | 1 | 3 Dy at 2.26–2.43 Å; 4 F at 2.54–2.64 Å |
| F19 | 1 | 3 Dy at 2.24–2.46 Å; 1 F at 2.63 Å |
| F20 | 1 | 3 Dy at 2.24–2.47 Å; 1 F at 2.63 Å |
| F21 | 1 | 2 Dy at 2.14–2.24 Å |
| F22 | 1 | 2 Dy at 2.14–2.25 Å |
| F23 | 1 | 1 Al at 1.82 Å; 2 Dy at 2.40 Å; 1 F at 2.47 Å |
| F24 | 1 | 1 Al at 1.82 Å; 2 Dy at 2.40–2.42 Å; 1 F at 2.47 Å |
| Al1 | 1 | 3 N at 1.82–1.83 Å; 1 F at 1.82 Å |
| Al2 | 1 | 3 N at 1.82–1.83 Å; 1 F at 1.82 Å |
| Al3 | 1 | 3 N at 1.83–1.87 Å; 1 F at 1.88 Å |
| Al4 | 1 | 3 N at 1.84–1.87 Å; 1 F at 1.88 Å |
| Dy1 | 1 | 3 F at 2.24–2.46 Å; 3 N at 2.26–2.34 Å |
| Dy2 | 1 | 3 F at 2.25–2.47 Å; 3 N at 2.26–2.33 Å |
| Dy3 | 1 | 8 F at 2.17–2.38 Å |
| Dy4 | 1 | 7 F at 2.15–2.37 Å |
| Dy5 | 1 | 7 F at 2.15–2.37 Å |
| Dy6 | 1 | 8 F at 2.16–2.38 Å |
| Dy7 | 1 | 6 F at 2.14–2.44 Å; 2 N at 2.34 Å |
| Dy8 | 1 | 6 F at 2.14–2.43 Å; 2 N at 2.35 Å |
| Dy9 | 1 | 6 F at 2.19–2.40 Å; 1 N at 2.25 Å |
| Dy10 | 1 | 6 F at 2.19–2.42 Å; 1 N at 2.25 Å |

The main run is in r²SCAN, on a 4×3×2 mesh of k-points. Its settings, its last cycles and its gradients are:

```
ENCUT = 600
LASPH = True
EDIFF = 8.8e-06
ISMEAR = 0
SIGMA = 0.03
METAGGA = R2SCAN
LEFG = True

       N       E                     dE             d eps       ncg     rms          rms(c)
DAV:   8    -0.636026746756E+03    0.52217E-04   -0.12328E-04  7000   0.781E-02    0.248E-02
DAV:   9    -0.636026739482E+03    0.72744E-05   -0.89151E-05  7088   0.478E-02    0.173E-02
DAV:  10    -0.636026742737E+03   -0.32556E-05   -0.26740E-05  4976   0.264E-02
   1 F= -.63602674E+03 E0= -.63602674E+03  d E =-.310120E-13

Electric field gradients (V/A^2)
---------------------------------------------------------------------
 ion       V_xx      V_yy      V_zz      V_xy      V_xz      V_yz
---------------------------------------------------------------------
   1      -8.525     3.430     5.095    -5.588     3.319    -8.377
   2      -8.584     3.023     5.561    -5.210    -3.549     8.305
   3      -0.672    -4.642     5.314    -3.136     9.967     1.019
   4      -0.943    -4.913     5.855    -3.167    -9.469    -1.221
   5       2.581    -3.536     0.954    -2.538     0.009   -10.153
   6       2.517    -3.225     0.709    -2.491    -0.153     9.743
   7      -1.357    -0.465     1.822   -13.213   -18.099   -29.594
   8      13.817   -10.507    -3.310     0.724    30.408     0.689
   9      13.725   -11.955    -1.770     2.762   -28.190    -3.319
  10      25.297   -32.048     6.751    -2.903    19.085     4.611
  11      15.246   -17.794     2.548   -20.796    15.438     1.557
  12       9.318   -15.653     6.335    15.635   -29.755     1.087
  13      24.406   -30.862     6.456    -0.210   -17.486    -7.610
  14      -1.367    -1.478     2.844   -12.919    19.241    26.758
  15     -15.249   -29.666    44.915   -19.714    -8.873    20.241
  16     -14.596   -30.514    45.110   -19.595     9.335   -19.307
  17     -13.239    38.329   -25.090    -8.116    20.554    17.800
  18      10.043   -16.637     6.595    17.141    28.208    -0.668
  19      -8.844     5.899     2.945    16.796   -17.151    24.577
  20      -8.497     5.598     2.899    15.622    18.334   -24.763
  21     -30.456    34.135    -3.678     8.591   -12.312    20.825
  22      16.814   -18.446     1.632   -20.522   -15.097     0.104
  23     -10.447    36.069   -25.622   -10.215   -24.874   -14.560
  24     -28.890    33.626    -4.736     6.791    11.731   -19.487
  25      11.214    -3.537    -7.677    25.221   -24.376     6.503
  26      11.580    -4.066    -7.514    24.878    26.981    -6.354
  27       4.083     9.200   -13.284   -14.260     9.632    -7.725
  28       3.995     9.503   -13.497   -14.124   -10.181     7.521
  29     -30.078    -7.383    37.461   -24.191   -11.082    29.796
  30     -30.168    -7.317    37.485   -24.131    10.877   -30.426
  31     -21.355     2.842    18.513    -0.710    19.381   -34.033
  32     -21.537     2.888    18.648    -0.767   -19.279    34.483
  33     -19.913   -10.275    30.188     9.928    -9.871    46.562
  34     -19.265    -9.740    29.005     9.371     9.637   -46.324
  35      84.096   -31.010   -53.085    23.806    11.600    80.419
  36      82.768   -30.425   -52.343    27.286    -8.991   -81.122
  37      29.553    63.293   -92.846    -3.078   -13.748   -34.454
  38     -23.809    65.523   -41.713   -51.739   -45.659   -37.176
  39     -11.668    58.525   -46.857   -36.715    35.531    38.754
  40      20.586    79.289   -99.875    12.360    10.944    25.946
  41      -2.092    34.906   -32.814   -20.564    75.023     2.844
  42      -5.908    41.329   -35.420   -19.950   -73.053    -4.077
  43    -122.428    79.403    43.025   -18.541   -83.837   -80.626
  44    -118.223    68.227    49.996   -24.308    74.153    63.356
```

For an error bar it is repeated in LAK, on a 4×3×2 mesh of k-points. Its settings, its last cycles and its gradients are:

```
ENCUT = 600
LASPH = True
EDIFF = 8.8e-06
ISMEAR = 0
SIGMA = 0.03
METAGGA = LAK
LEFG = True

       N       E                     dE             d eps       ncg     rms          rms(c)
DAV:   8     0.263693176963E+03    0.26940E-04   -0.10931E-04  6904   0.921E-02    0.211E-02
DAV:   9     0.263693159680E+03   -0.17282E-04   -0.14917E-04  7952   0.562E-02    0.182E-02
DAV:  10     0.263693158615E+03   -0.10657E-05   -0.69469E-06  4528   0.225E-02
   1 F= 0.26369316E+03 E0= 0.26369316E+03  d E =-.357305E-12

Electric field gradients (V/A^2)
---------------------------------------------------------------------
 ion       V_xx      V_yy      V_zz      V_xy      V_xz      V_yz
---------------------------------------------------------------------
   1      -9.755     4.316     5.439    -5.168     3.809    -7.671
   2      -9.826     3.904     5.922    -4.826    -4.031     7.594
   3       1.021    -5.604     4.583    -3.008    10.468     0.512
   4       0.733    -5.876     5.142    -3.019    -9.990    -0.688
   5       2.715    -3.285     0.569    -2.507     0.049    -9.120
   6       2.679    -2.966     0.287    -2.461    -0.192     8.702
   7      -1.301     0.928     0.373   -11.454   -16.958   -25.228
   8      12.498    -9.804    -2.694     1.056    26.957     0.232
   9      12.662   -11.586    -1.077     3.044   -24.877    -2.783
  10      23.191   -28.173     4.982    -2.625    17.146     3.779
  11      14.921   -15.307     0.386   -16.696    14.307     1.723
  12       8.773   -13.379     4.606    11.653   -26.904     0.723
  13      22.551   -27.133     4.582    -0.208   -15.694    -6.777
  14      -1.469     0.277     1.191   -11.138    18.015    22.357
  15     -13.902   -28.505    42.407   -16.603    -8.180    18.832
  16     -13.239   -29.366    42.605   -16.488     8.634   -17.981
  17     -11.437    33.955   -22.518    -8.785    20.116    15.375
  18       9.583   -14.278     4.695    13.179    25.414    -0.398
  19      -8.157     5.546     2.611    13.616   -14.405    22.902
  20      -7.817     5.225     2.592    12.467    15.576   -23.153
  21     -26.065    30.314    -4.249     7.482   -12.337    20.525
  22      16.409   -15.988    -0.420   -16.453   -14.038    -0.047
  23      -8.721    31.709   -22.989   -10.535   -23.884   -12.566
  24     -24.586    29.942    -5.356     5.652    11.940   -19.390
  25      11.195    -3.479    -7.716    21.372   -22.788     5.037
  26      11.409    -3.962    -7.448    21.042    25.370    -5.076
  27       3.500     9.884   -13.383   -10.777     7.898    -7.437
  28       3.339    10.171   -13.510   -10.660    -8.396     7.211
  29     -30.144    -5.821    35.964   -21.468   -10.539    28.631
  30     -30.163    -5.773    35.937   -21.429    10.356   -29.393
  31     -22.264     2.814    19.451    -0.783    19.580   -34.936
  32     -22.447     2.877    19.570    -0.841   -19.472    35.382
  33     -20.537   -10.450    30.988     9.950    -9.825    47.122
  34     -19.895    -9.924    29.818     9.390     9.595   -46.880
  35      89.232   -34.163   -55.069    26.211    12.205    90.510
  36      87.986   -33.416   -54.570    30.015    -9.419   -91.388
  37      29.473    68.680   -98.153    -5.836   -14.204   -35.896
  38     -21.309    68.732   -47.423   -57.993   -44.823   -40.053
  39      -9.251    62.439   -53.187   -41.818    33.963    42.249
  40      20.053    86.121  -106.174    10.024    11.343    27.818
  41       1.462    39.633   -41.094   -23.437    81.982     4.944
  42      -2.437    46.385   -43.948   -22.851   -79.879    -6.250
  43    -130.111    83.171    46.940   -16.876   -85.319   -84.917
  44    -125.542    70.494    55.048   -23.056    74.799    66.554
```

At Al3, atom 33 of the table, the tensor's principal values are -13.21, -47.62 and 60.82 V/Å². As 1 V/Å² is 10²⁰ V/m², Vzz = 6.082×10²¹ V/m², and η = |-1.321 − (-4.762)|/6.082 = 0.57. Its coupling is C_Q = eQVzz/h = 0.02418 × (146.6) × (6.082) = 21.561 MHz.

| Site | Atoms | Vzz (10²¹ V/m²) | η |
| --- | --- | --- | --- |
| N1 | 1 | +1.438 ± 0.015 | 0.49 ± 0.13 |
| N2 | 1 | +1.432 ± 0.014 | 0.48 ± 0.15 |
| N3 | 1 | +1.279 ± 0.075 | 0.55 ± 0.14 |
| N4 | 1 | +1.256 ± 0.071 | 0.56 ± 0.13 |
| N5 | 1 | -1.196 ± 0.101 | 0.59 ± 0.05 |
| N6 | 1 | -1.144 ± 0.101 | 0.60 ± 0.05 |
| F1 | 1 | -4.122 ± 0.499 | 0.50 ± 0.03 |
| F2 | 1 | +3.687 ± 0.393 | 0.43 ± 0.02 |
| F3 | 1 | +3.559 ± 0.360 | 0.31 ± 0.06 |
| F4 | 1 | +3.724 ± 0.374 | 0.78 ± 0.04 |
| F5 | 1 | +3.156 ± 0.347 | 0.91 ± 0.11 |
| F6 | 1 | +3.972 ± 0.467 | 0.58 ± 0.08 |
| F7 | 1 | +3.531 ± 0.348 | 0.85 ± 0.04 |
| F8 | 1 | -3.960 ± 0.503 | 0.46 ± 0.04 |
| F9 | 1 | +5.285 ± 0.340 | 0.71 ± 0.05 |
| F10 | 1 | +5.267 ± 0.335 | 0.71 ± 0.04 |
| F11 | 1 | -4.496 ± 0.305 | 0.92 ± 0.10 |
| F12 | 1 | +3.929 ± 0.471 | 0.61 ± 0.08 |
| F13 | 1 | -3.919 ± 0.514 | 0.48 ± 0.10 |
| F14 | 1 | -3.933 ± 0.507 | 0.48 ± 0.11 |
| F15 | 1 | +4.347 ± 0.357 | 0.79 ± 0.01 |
| F16 | 1 | +3.250 ± 0.342 | 0.80 ± 0.13 |
| F17 | 1 | -4.781 ± 0.350 | 0.67 ± 0.07 |
| F18 | 1 | +4.183 ± 0.332 | 0.75 ± 0.01 |
| F19 | 1 | -3.745 ± 0.409 | 0.95 ± 0.02 |
| F20 | 1 | -3.895 ± 0.394 | 0.96 ± 0.01 |
| F21 | 1 | +2.498 ± 0.374 | 0.41 ± 0.18 |
| F22 | 1 | +2.508 ± 0.377 | 0.45 ± 0.17 |
| F23 | 1 | +5.744 ± 0.248 | 0.61 ± 0.04 |
| F24 | 1 | +5.788 ± 0.239 | 0.60 ± 0.04 |
| Al1 | 1 | +4.915 ± 0.143 | 0.46 ± 0.01 |
| Al2 | 1 | +4.962 ± 0.142 | 0.45 ± 0.01 |
| Al3 | 1 | +6.082 ± 0.102 | 0.57 ± 0.01 |
| Al4 | 1 | +5.995 ± 0.102 | 0.56 ± 0.01 |

| Site | Nucleus | C_Q (MHz) | Lines with no applied or hyperfine field (MHz) |
| --- | --- | --- | --- |
| N1 | ¹⁴N | +0.711 ± 0.007 | 0.446, 0.621 |
| N2 | ¹⁴N | +0.708 ± 0.007 | 0.446, 0.616 |
| N3 | ¹⁴N | +0.632 ± 0.037 | 0.387, 0.562 |
| N4 | ¹⁴N | +0.621 ± 0.035 | 0.378, 0.553 |
| N5 | ¹⁴N | -0.591 ± 0.050 | 0.357, 0.530 |
| N6 | ¹⁴N | -0.565 ± 0.050 | 0.340, 0.508 |
| Al1 | ²⁷Al | +17.42 ± 0.51 | 3.15, 5.03 |
| Al2 | ²⁷Al | +17.59 ± 0.51 | 3.16, 5.09 |
| Al3 | ²⁷Al | +21.56 ± 0.36 | 4.21, 6.13 |
| Al4 | ²⁷Al | +21.25 ± 0.36 | 4.14, 6.04 |

## AlN, a competing phase

Within 0.02 Å its space group is P63mc, and its cell of 4 atoms has these vectors in Å, which fix x, y and z: a₁ = (3.1020, 0.0000, 0.0000); a₂ = (-1.5510, 2.6864, 0.0000); a₃ = (0.0000, 0.0000, 4.9678). Each atom's number in VASP's tables for this cell (a supercell has its own), its site and its fractional coordinates are:

```
  1 N1    0.66667 0.33333 0.88091
  2 N1    0.33333 0.66667 0.38091
  3 Al1   0.66667 0.33333 0.49909
  4 Al1   0.33333 0.66667 0.99909
```

| Site | Atoms in the cell | Neighbours (within 1.2 times either atom's nearest, as they are or scaled by covalent radii, with no atom but hydrogen between; a cation among anions lists only those) |
| --- | --- | --- |
| N1 | 2 | 4 Al at 1.88–1.90 Å |
| Al1 | 2 | 4 N at 1.88–1.90 Å |

The main run is in r²SCAN, on a 9×9×5 mesh of k-points. Its settings, its last cycles and its gradients are:

```
ENCUT = 600
LASPH = True
EDIFF = 8e-07
ISMEAR = 0
SIGMA = 0.03
METAGGA = R2SCAN
LEFG = True

       N       E                     dE             d eps       ncg     rms          rms(c)
DAV:   7    -0.384401771312E+02    0.36478E-05   -0.82456E-08  1184   0.209E-03    0.138E-03
DAV:   8    -0.384401779318E+02   -0.80055E-06   -0.40762E-09  1168   0.849E-04    0.854E-05
DAV:   9    -0.384401780683E+02   -0.13657E-06   -0.10126E-09   880   0.374E-04
   1 F= -.38440178E+02 E0= -.38440178E+02  d E =-.263402E-11

Electric field gradients (V/A^2)
---------------------------------------------------------------------
 ion       V_xx      V_yy      V_zz      V_xy      V_xz      V_yz
---------------------------------------------------------------------
   1       0.016     0.016    -0.032     0.000     0.000     0.000
   2       0.016     0.016    -0.032     0.000     0.000     0.000
   3      -2.582    -2.582     5.164     0.000    -0.000    -0.000
   4      -2.582    -2.582     5.164    -0.000    -0.000    -0.000
```

For an error bar it is repeated in LAK, on a 9×9×5 mesh of k-points. Its settings, its last cycles and its gradients are:

```
ENCUT = 600
LASPH = True
EDIFF = 8e-07
ISMEAR = 0
SIGMA = 0.03
METAGGA = LAK
LEFG = True

       N       E                     dE             d eps       ncg     rms          rms(c)
DAV:   6    -0.286574527555E+02   -0.34060E-04   -0.34552E-05  1968   0.542E-02    0.680E-03
DAV:   7    -0.286574561383E+02   -0.33827E-05   -0.76480E-06  1456   0.270E-02    0.151E-03
DAV:   8    -0.286574568085E+02   -0.67026E-06   -0.41384E-07  1728   0.618E-03
   1 F= -.28657457E+02 E0= -.28657457E+02  d E =-.289145E-25

Electric field gradients (V/A^2)
---------------------------------------------------------------------
 ion       V_xx      V_yy      V_zz      V_xy      V_xz      V_yz
---------------------------------------------------------------------
   1       0.113     0.113    -0.226     0.000     0.000     0.000
   2       0.113     0.113    -0.226     0.000     0.000     0.000
   3      -2.598    -2.598     5.196     0.000    -0.000    -0.000
   4      -2.598    -2.598     5.196    -0.000    -0.000    -0.000
```

At Al1, atom 3 of the table, the tensor's principal values are -2.58, -2.58 and 5.16 V/Å². As 1 V/Å² is 10²⁰ V/m², Vzz = 0.516×10²¹ V/m², and η = |-0.258 − (-0.258)|/0.516 = 0.00. Its coupling is C_Q = eQVzz/h = 0.02418 × (146.6) × (0.516) = 1.831 MHz.

| Site | Atoms | Vzz (10²¹ V/m²) | η |
| --- | --- | --- | --- |
| N1 | 2 | -0.003 ± 0.019 | none |
| Al1 | 2 | +0.516 ± 0.003 | 0.00 ± <0.01 |

| Site | Nucleus | C_Q (MHz) | Lines with no applied or hyperfine field (MHz) |
| --- | --- | --- | --- |
| Al1 | ²⁷Al | +1.83 ± 0.01 | 0.27, 0.55 |

## Pictures

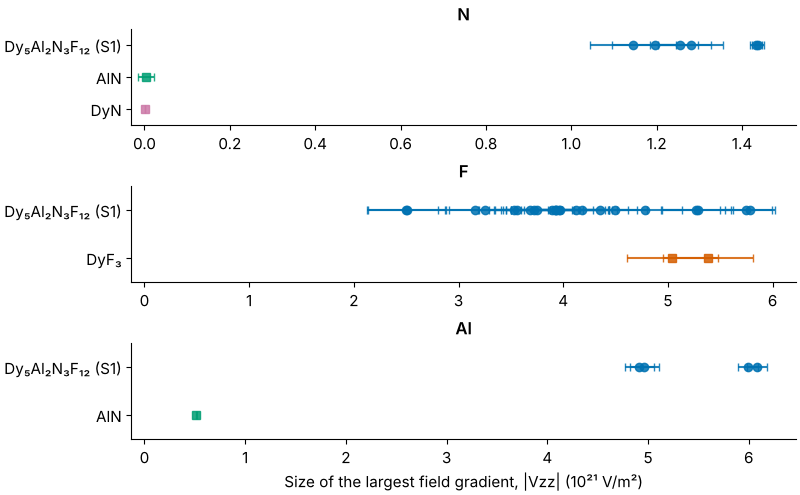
The size of the largest principal field gradient, |Vzz|, at each site of Dy5Al2N3F12 (S1), as circles, and of its competing phases, as squares, in VASP's r²SCAN. A bar is the change to LAK. Each element has its own scale.

## Wall times

Each is the whole time from the start to the converged result. Like runs can differ several times over from one machine to another.

```
VASP, r²SCAN, field gradients, Dy5Al2N3F12 (S1), 44 atoms, 600 eV, 4×3×2 k-points: 11.6 min on 16 virtual CPU cores (AMD EPYC)
VASP, LAK, field gradients, Dy5Al2N3F12 (S1), 44 atoms, 600 eV, 4×3×2 k-points: 11.2 min on 16 virtual CPU cores (AMD EPYC)
VASP, r²SCAN, field gradients, AlN, 4 atoms, 600 eV, 9×9×5 k-points: 0.25 min on 16 virtual CPU cores (AMD EPYC)
VASP, LAK, field gradients, AlN, 4 atoms, 600 eV, 9×9×5 k-points: 0.47 min on 16 virtual CPU cores (AMD EPYC)
```

## Warnings and later runs

These are from the report's output for this calculation, and apply here too.

Warning: VASP freezes the atoms' inner shells, so their response is missing from its field gradients, and from their ±. In tests with a second program, our DFT code, freezing them usually left the gradients too small at Al, often by more than such a ±. Any quadrupole coupling, splitting or resonance there would share that error.

Further known sources of error: the PAW files or their frozen cores.
